# Growing a film: the amorphous limit and substrates: LiPa2Cr6CuO24, polymorph S134

The nominal charges in LiPa2Cr6CuO24 are Li +1, Pa +5, Cr +6, Cu +1 and O -2.

Five copies of S1, of 102 atoms each, were melted in the learned potential at 3200 K, which is superheated and no melting point, and held there for 4 ps. Each liquid was relaxed as it stood, and also cooled from 2400 to 640 K at 110 K/ps and then relaxed.

To melt it, the crystal was expanded and heated in steps. The slowest element's mean square displacement in each step, as the median of the five, and then in each held liquid over its second half:
```
1200 K  0.31 Å²
1600 K  0.44 Å²
2000 K  0.94 Å²
2500 K  1.29 Å²
3200 K  5.44 Å²
in the liquids: 9.3 16.4 11.9 10.0 10.7 Å²
```

Energies in meV/atom at 0 K. Strongest Bragg peak (S1 has 0.60; above 0.5 not counted as a glass). Share of the nominal anions bonded to another one.
```
melt  quench   E - E(S1)  V/V(S1)  Bragg peak  paired anions
   1  at once     +190.3     1.05        0.13           0.25
   2  at once     +157.3     0.94        0.12           0.25
   3  at once     +206.9     1.03        0.11           0.25
   4  at once     +186.3     0.96        0.20           0.25
   5  at once     +205.4     1.05        0.11           0.22
   1  cooled       +98.6     1.18        0.15           0.17
   2  cooled      +116.1     1.17        0.15           0.19
   3  cooled      +146.3     1.00        0.14           0.25
   4  cooled      +143.4     1.10        0.14           0.25
   5  cooled      +128.0     0.97        0.12           0.22
at once: 5 glasses, lowest +157.3, mean +189.2, standard deviation 20.0
cooled: 5 glasses, lowest +98.6, mean +126.5, standard deviation 19.8
```

The samples are small and were cooled in picoseconds, so a real amorphous film would lie lower, and the limit is an upper bound. The standard deviation is between melts, and leaves out the error of the potential. Only lattices were compared, with nothing calculated of the interface or of reactions at it. Matches in large cells often arise by chance. The glasses have more bonds between anions than the crystal, so they aren't quite the same compound in another arrangement.

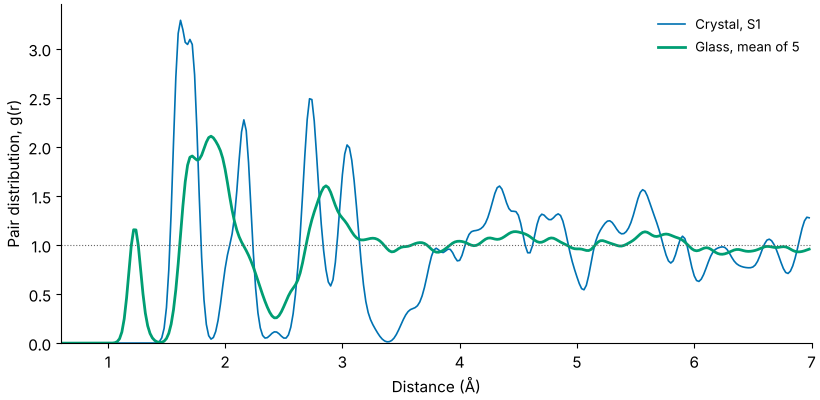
The pair distribution of all atoms in S1 and in the cooled glasses, broadened by 0.05 Å.

Each close polymorph's matches follow. Planes are indexed in the conventional cell on the first line, and a positive strain stretches the film.

```
S134: P1, a b c 5.779 8.743 9.529, angles 109.5 92.7 97.3, from DFT
substrate  face        film plane  cells, film:substrate  area (Å²)  film's strains (%)
MgO        (0 0 1)     (1 0 0)                       1:9       78.9  +2.23 -1.78
KTaO3      (1 1 0)     (1 -1 0)                      1:4       89.7  +2.36 -1.39
GaAs       (1 1 0)     (1 -1 0)                      1:4       90.3  +2.69 -1.07
Ge         (1 1 0)     (1 -1 0)                      1:4       90.4  +2.77 -0.99
substrates that match: 4 of 29
```

```
F3: R-3, a b c 9.036 9.036 23.811, angles 90.0 90.0 120.0, from DFT, at this ordering's positions with shared sites taken as one
substrate  face        film plane  cells, film:substrate  area (Å²)  film's strains (%)
Cu         (1 1 1)     (0 0 1)                      1:13       71.4  +0.46 +0.46
MgO        (1 1 1)     (0 0 1)                       1:9       68.3  -1.72 -1.72
LiNbO3     (0 0 0 1)   (0 0 1)                       1:3       68.0  -1.95 -1.95
SiC        (0 0 0 1)   (0 0 1)                       1:9       73.6  +2.06 +2.06
CdTe       (1 1 1)     (0 0 1)                       1:4       73.7  +2.09 +2.09
LaAlO3     (0 0 0 1)   (0 0 1)                       1:3       74.4  +2.57 +2.57
substrates that match: 11 of 29, the first 6 shown
```

```
S50: P1, a b c 7.453 8.231 8.642, angles 74.3 74.1 72.1, from DFT
substrate  face        film plane  cells, film:substrate  area (Å²)  film's strains (%)
MgO        (1 1 0)     (0 1 0)                       1:5       62.0  +2.92 -2.77
Pt         (1 1 1)     (1 0 1)                      1:12       80.2  +1.27 -1.20
Al2O3      (0 0 0 1)   (1 0 1)                       1:4       78.1  -0.04 -2.47
substrates that match: 3 of 29
```

```
S20: P1, a b c 8.984 9.034 9.350, angles 117.5 90.0 119.7, from DFT
substrate  face        film plane  cells, film:substrate  area (Å²)  film's strains (%)
Cu         (1 1 1)     (0 0 1)                      1:13       71.4  +1.06 +0.21
MgO        (1 1 1)     (0 0 1)                       1:9       68.3  -1.14 -1.97
LiNbO3     (0 0 0 1)   (0 0 1)                       1:3       68.0  -1.37 -2.20
SiC        (0 0 0 1)   (0 0 1)                       1:9       73.6  +2.66 +1.79
TiO2       (0 0 1)     (0 1 0)                       1:4       84.0  +2.02 -1.97
MgF2       (0 0 1)     (0 1 0)                       1:4       84.5  +2.30 -1.71
substrates that match: 8 of 29, the first 6 shown
```

```
S41: P1, a b c 9.043 9.075 9.226, angles 61.2 61.1 61.6, from DFT
substrate  face        film plane  cells, film:substrate  area (Å²)  film's strains (%)
SiC        (0 0 0 1)   (1 1 1)                       1:9       73.6  -0.58 -0.98
Cu         (1 1 1)     (0 0 1)                      1:13       71.4  +1.07 -2.21
AlN        (0 0 0 1)   (1 1 1)                       1:9       75.0  +0.31 -0.10
LaAlO3     (0 0 0 1)   (1 1 1)                       1:3       74.4  -0.07 -0.48
CdTe       (1 1 1)     (1 1 1)                       1:4       73.7  -0.54 -0.94
MgF2       (0 0 1)     (1 0 1)                       1:4       84.5  +1.54 -1.31
substrates that match: 11 of 29, the first 6 shown
```

```
S38: P1, a b c 9.080 9.098 9.192, angles 90.7 117.7 119.6, from DFT
substrate  face        film plane  cells, film:substrate  area (Å²)  film's strains (%)
Cu         (1 1 1)     (0 0 1)                      1:13       71.4  +0.09 -0.68
SiC        (0 0 0 1)   (0 0 1)                       1:9       73.6  +1.67 +0.89
MgO        (1 1 1)     (0 0 1)                       1:9       68.3  -2.09 -2.84
TiO2       (0 0 1)     (1 0 0)                       1:4       84.0  +1.06 -0.59
MgF2       (0 0 1)     (1 0 0)                       1:4       84.5  +1.33 -0.32
CdTe       (1 1 1)     (0 0 1)                       1:4       73.7  +1.71 +0.93
substrates that match: 10 of 29, the first 6 shown
```

```
S22: P1, a b c 8.911 8.916 9.262, angles 117.6 90.2 119.7, from DFT
substrate  face        film plane  cells, film:substrate  area (Å²)  film's strains (%)
MgO        (1 1 1)     (0 0 1)                       1:9       68.3  -0.23 -0.75
LiNbO3     (0 0 0 1)   (0 0 1)                       1:3       68.0  -0.47 -0.99
Cu         (1 1 1)     (0 0 1)                      1:12       65.9  -2.02 -2.53
BaF2       (1 1 1)     (0 0 1)                       1:4       65.8  -2.04 -2.55
Au         (1 1 1)     (0 0 1)                       1:9       65.6  -2.22 -2.73
TiO2       (0 0 1)     (0 1 0)                       1:4       84.0  +2.86 -1.05
substrates that match: 6 of 29
```

```
S30: P1, a b c 8.752 8.808 10.081, angles 89.2 64.8 60.5, from DFT
substrate  face        film plane  cells, film:substrate  area (Å²)  film's strains (%)
LiNbO3     (0 0 0 1)   (0 0 1)                       1:3       68.0  +1.28 +0.08
Cu         (1 1 1)     (0 0 1)                      1:12       65.9  -0.30 -1.47
BaF2       (1 1 1)     (0 0 1)                       1:4       65.8  -0.32 -1.50
MgO        (1 1 1)     (0 0 1)                       1:9       68.3  +1.52 +0.32
Au         (1 1 1)     (0 0 1)                       1:9       65.6  -0.50 -1.68
substrates that match: 5 of 29
```

```
S35: P1, a b c 8.583 9.081 9.455, angles 92.0 116.9 118.2, from DFT
substrate  face        film plane  cells, film:substrate  area (Å²)  film's strains (%)
MgO        (0 0 1)     (0 1 0)                       1:8       70.1  -0.68 -2.44
KBr        (0 0 1)     (1 0 0)                       1:4       85.5  +2.49 -2.82
Pt         (1 1 1)     (0 1 -1)                     1:12       80.2  +0.05 -2.90
substrates that match: 3 of 29
```

```
F2: P1, a b c 8.279 8.493 8.758, angles 62.7 68.6 73.1, from DFT, at this ordering's positions with shared sites taken as one
substrate  face        film plane  cells, film:substrate  area (Å²)  film's strains (%)
ZnO        (0 0 0 1)   (1 0 1)                       1:9       81.4  +1.71 -0.53
substrates that match: 1 of 29
```

Those substrates' conventional cells, in Å, as relaxed in r²SCAN+rVV10:
```
MgO      Fm-3m     4.187 4.187 4.187
KTaO3    Pm-3m     3.982 3.982 3.982
GaAs     F-43m     5.649 5.649 5.649
Ge       Fd-3m     5.654 5.654 5.654
Cu       Fm-3m     3.561 3.561 3.561
LiNbO3   R3c       5.115 5.115 13.844
SiC      P6_3mc    3.074 3.074 10.063
CdTe     F-43m     6.523 6.523 6.523
LaAlO3   R-3c      5.351 5.351 13.075
Pt       Fm-3m     3.929 3.929 3.929
Al2O3    R-3c      4.750 4.750 12.962
TiO2     P4_2/mnm  4.583 4.583 2.951
MgF2     P4_2/mnm  4.595 4.595 3.030
AlN      P6_3mc    3.101 3.101 4.969
BaF2     Fm-3m     6.166 6.166 6.166
Au       Fm-3m     4.103 4.103 4.103
KBr      Fm-3m     6.537 6.537 6.537
ZnO      P6_3mc    3.231 3.231 5.201
```
